# The orderings of YMnCNO3 on framework F1

The nominal charges in YMnCNO3 are Y +3, Mn +2, C +4, N -3 and O -2. This lists ways in which its elements can be arranged on one framework, each relaxed, atoms and cell together. These energies come from a learned interatomic potential, not from DFT, and are for static structures at zero pressure.

Framework F1 was taken from state S6. In its cell of 42 atoms, Mn and Y share sites, which gives 924 arrangements. With the shared sites taken as alike it has space group P1, and 3 symmetry operations map the cell on itself. Symmetry leaves 312 distinct ones, and all were relaxed. In 1 the atoms left the framework as they relaxed.

The mean cell, in Å and degrees: a 8.481, b 8.470, c 8.660, α 104.9, β 68.4, γ 116.7
Its other atoms, in fractional coordinates:
C 0.502 0.373 0.937
C 0.502 0.198 0.280
C 0.504 0.040 0.609
C 0.492 0.858 0.949
C 0.503 0.707 0.276
C 0.495 0.525 0.614
N 0.667 0.454 0.905
N 0.336 0.293 0.969
N 0.669 0.122 0.584
N 0.340 0.959 0.633
N 0.669 0.787 0.242
N 0.338 0.628 0.307
O 0.662 0.281 0.268
O 0.408 0.271 0.282
O 0.440 0.043 0.283
O 0.016 0.236 0.310
O 0.970 0.220 0.992
O 0.024 0.898 0.315
O 0.659 0.944 0.930
O 0.394 0.933 0.954
O 0.429 0.699 0.956
O 0.020 0.899 0.970
O 0.972 0.890 0.659
O 0.016 0.558 0.986
O 0.661 0.626 0.591
O 0.379 0.583 0.625
O 0.455 0.366 0.617
O 0.010 0.566 0.644
O 0.971 0.558 0.326
O 0.027 0.232 0.650
The shared sites:
1 0.796 0.067 0.182
2 0.199 0.071 0.139
3 0.146 0.796 0.444
4 0.858 0.316 0.867
5 0.796 0.744 0.854
6 0.186 0.731 0.803
7 0.144 0.461 0.111
8 0.867 0.991 0.531
9 0.794 0.406 0.522
10 0.188 0.400 0.470
11 0.152 0.130 0.776
12 0.859 0.656 0.203

Each line gives the elements on the shared sites in that order, the space group before relaxing if it isn't P1, the number of arrangements that symmetry makes the same as this one, the relaxed volume in Å³/atom, and the energy in meV per atom above the lowest state of YMnCNO3 that the search found. These are the 100 lowest of the 312, in no order.

Y Mn Mn Mn Mn Y Y Y Mn Mn Y Y, ×3, 12.18, +18.9
Mn Y Mn Y Mn Y Mn Mn Y Mn Y Y, ×3, 12.01, +20.9
Mn Mn Y Mn Mn Y Y Y Mn Y Y Mn, ×3, 12.20, +20.9
Mn Mn Mn Y Mn Y Y Mn Y Mn Y Y, ×3, 12.02, +23.7
Mn Y Mn Mn Y Y Y Mn Y Mn Mn Y, ×3, 12.08, +20.1
Mn Mn Mn Y Mn Y Y Mn Y Y Mn Y, ×3, 12.09, +11.9
Y Y Mn Mn Mn Mn Y Y Mn Y Y Mn, ×3, 12.07, +18.1
Mn Mn Mn Y Y Mn Y Mn Y Y Y Mn, ×3, 12.21, +21.2
Y Mn Mn Y Y Mn Mn Y Y Mn Mn Y, ×1, 12.06, +23.6
Mn Mn Y Mn Mn Mn Y Y Y Y Y Mn, ×3, 12.18, +25.6
Mn Mn Mn Mn Mn Y Y Y Y Mn Y Y, ×3, 12.23, +24.0
Mn Y Mn Y Mn Mn Y Y Y Mn Y Mn, ×3, 12.13, +17.4
Mn Y Mn Y Mn Y Mn Y Y Mn Mn Y, ×3, 12.12, +17.8
Mn Y Y Mn Mn Y Y Mn Y Mn Mn Y, ×3, 12.30, +15.3
Mn Mn Mn Y Mn Mn Y Y Mn Y Y Y, ×3, 11.96, +18.5
Mn Y Y Mn Y Mn Y Mn Y Mn Y Mn, ×3, 12.37, +13.0
Mn Mn Mn Y Mn Y Y Y Y Mn Mn Y, ×3, 12.00, +20.8
Y Y Mn Mn Mn Y Y Mn Y Mn Y Mn, ×3, 12.40, +21.9
Y Mn Mn Y Y Mn Y Mn Mn Y Y Mn, ×3, 12.41, +23.0
Mn Mn Y Y Mn Mn Y Mn Y Y Y Mn, ×3, 12.10, +24.6
Mn Y Mn Y Y Mn Mn Y Y Y Mn Mn, ×3, 12.15, +21.7
Mn Mn Mn Mn Y Y Mn Y Y Y Mn Y, ×3, 12.02, +13.4
Y Mn Mn Mn Y Y Y Mn Y Mn Y Mn, ×3, 12.40, +8.8
Mn Mn Y Y Mn Mn Y Mn Y Mn Y Y, ×3, 12.25, +20.7
Y Mn Mn Y Mn Mn Y Mn Y Y Y Mn, ×3, 12.01, +11.8
Mn Y Mn Mn Mn Mn Y Y Y Mn Y Y, ×3, 12.00, +22.7
Mn Y Y Mn Mn Y Y Mn Y Mn Y Mn, ×3, 12.48, +21.2
Mn Y Mn Y Mn Y Mn Y Y Mn Y Mn, ×3, 12.10, +25.7
Mn Y Mn Y Mn Mn Y Y Y Mn Mn Y, ×3, 12.01, +19.4
Mn Mn Y Mn Y Y Y Mn Y Mn Y Mn, ×3, 12.31, +17.6
Y Y Mn Mn Y Mn Y Mn Y Mn Y Mn, ×3, 12.22, +12.0
Mn Mn Mn Y Mn Mn Mn Y Y Y Y Y, ×3, 12.11, +22.7
Mn Mn Mn Y Mn Y Y Y Y Y Mn Mn, ×3, 11.96, +20.7
Mn Y Mn Mn Y Mn Mn Y Y Y Mn Y, ×3, 12.17, +25.4
Mn Mn Mn Y Y Mn Y Mn Y Mn Y Y, ×3, 12.08, +21.6
Mn Mn Y Y Mn Mn Y Y Y Mn Mn Y, ×3, 11.95, +20.7
Mn Y Mn Y Mn Y Y Mn Mn Y Mn Y, ×3, 12.16, +21.0
Mn Mn Mn Mn Y Y Y Mn Mn Y Y Y, ×3, 12.38, +23.7
Mn Mn Y Mn Mn Mn Y Y Y Mn Y Y, ×3, 12.07, +21.2
Mn Y Mn Y Mn Mn Y Mn Y Mn Y Y, ×3, 12.08, +18.3
Mn Y Mn Y Mn Y Y Mn Mn Mn Y Y, ×3, 11.95, +15.1
Y Mn Y Mn Y Mn Y Mn Y Mn Y Mn, ×1, 12.28, +1.7
Y Mn Mn Mn Mn Y Y Y Mn Y Y Mn, ×3, 12.22, +22.3
Mn Mn Mn Y Y Y Y Mn Mn Mn Y Y, ×3, 12.15, +22.4
Mn Mn Mn Y Mn Y Y Mn Y Y Y Mn, ×3, 12.05, +10.7
Y Mn Mn Y Mn Mn Y Y Y Mn Y Mn, ×3, 12.07, +21.6
Mn Y Mn Y Mn Mn Mn Y Y Y Mn Y, ×3, 12.05, +15.7
Y Y Mn Y Mn Mn Y Mn Y Mn Y Mn, ×3, 12.15, +24.1
Y Mn Mn Mn Mn Y Y Mn Y Mn Y Y, ×3, 12.54, +23.7
Y Mn Mn Mn Y Y Y Mn Mn Y Y Mn, ×3, 12.52, +17.7
Mn Mn Mn Y Mn Y Y Y Mn Mn Y Y, ×3, 12.09, +14.9
Y Mn Mn Y Y Mn Y Mn Y Mn Y Mn, ×3, 12.36, +13.6
Mn Y Mn Mn Mn Mn Mn Y Y Y Y Y, ×3, 11.95, +22.4
Mn Mn Y Y Mn Y Y Mn Y Mn Y Mn, ×3, 12.26, +25.0
Mn Mn Mn Y Y Mn Y Y Mn Y Y Mn, ×3, 12.03, +24.3
Mn Mn Mn Y Mn Mn Y Y Y Mn Y Y, ×3, 11.97, +20.5
Mn Mn Mn Y Y Mn Mn Y Y Mn Y Y, ×3, 12.01, +23.8
Mn Mn Mn Y Mn Y Y Y Mn Y Mn Y, ×3, 11.98, +21.9
Y Mn Mn Mn Y Mn Y Mn Y Y Y Mn, ×3, 12.37, +7.8
Mn Y Mn Y Mn Y Y Y Y Mn Mn Mn, ×3, 12.10, +21.4
Mn Y Mn Y Y Mn Mn Y Mn Y Y Mn, ×3, 12.09, +25.7
Mn Y Mn Y Mn Mn Y Y Mn Y Y Mn, ×3, 12.17, +23.1
Mn Y Mn Y Mn Y Mn Y Mn Y Mn Y, ×1, 12.01, +21.9
Mn Y Mn Y Mn Mn Mn Mn Y Y Y Y, ×3, 11.95, +25.2
Mn Y Mn Y Mn Y Y Mn Y Y Mn Mn, ×3, 12.20, +20.7
Mn Mn Mn Y Y Y Y Mn Y Y Mn Mn, ×3, 12.21, +21.3
Mn Y Mn Mn Y Mn Y Mn Y Y Mn Y, ×3, 12.67, +25.3
Mn Mn Mn Y Mn Mn Y Mn Y Y Y Y, ×3, 12.16, +19.3
Mn Mn Mn Y Mn Y Y Mn Mn Y Y Y, ×3, 12.33, +14.2
Mn Mn Y Y Mn Mn Y Y Mn Y Y Mn, ×3, 12.16, +17.9
Mn Y Y Mn Mn Mn Y Y Y Mn Mn Y, ×3, 12.21, +21.5
Mn Mn Y Mn Mn Y Y Y Y Mn Y Mn, ×3, 12.35, +25.7
Y Mn Mn Mn Y Mn Y Y Y Y Mn Mn, ×3, 12.29, +24.4
Mn Y Mn Y Mn Y Y Mn Y Mn Y Mn, ×3, 12.12, +17.1
Mn Mn Mn Y Mn Y Mn Mn Y Y Y Y, ×3, 11.96, +17.1
Mn Mn Y Y Mn Mn Y Y Mn Mn Y Y, ×1, 12.00, +9.7
Y Mn Mn Mn Mn Y Y Y Y Mn Y Mn, ×3, 12.23, +22.3
Mn Y Mn Y Mn Y Y Mn Y Mn Mn Y, ×3, 12.04, +16.7
Mn Mn Y Mn Y Mn Y Y Y Mn Y Mn, ×3, 12.60, +21.4
Mn Mn Y Mn Mn Mn Y Y Mn Y Y Y, ×3, 12.10, +14.4
Mn Mn Y Mn Mn Y Y Y Y Mn Mn Y, ×3, 12.12, +24.9
Y Mn Mn Mn Mn Y Y Y Y Y Mn Mn, ×3, 12.09, +25.7
Mn Y Mn Mn Mn Y Y Mn Y Mn Y Y, ×3, 12.18, +24.5
Mn Y Y Mn Mn Mn Y Mn Y Y Y Mn, ×3, 12.55, +24.9
Y Y Mn Mn Y Mn Y Mn Mn Y Y Mn, ×3, 12.18, +20.4
Y Mn Mn Y Mn Y Y Mn Y Mn Y Mn, ×3, 12.07, +19.5
Mn Mn Mn Y Mn Mn Y Y Y Y Y Mn, ×3, 12.02, +13.1
Mn Mn Mn Y Y Mn Y Y Mn Mn Y Y, ×3, 12.06, +23.1
Mn Y Mn Y Mn Mn Y Y Mn Mn Y Y, ×3, 11.97, +19.1
Mn Mn Y Mn Y Mn Y Mn Y Y Y Mn, ×3, 12.35, +19.6
Y Mn Mn Mn Y Mn Y Mn Y Mn Y Y, ×3, 12.38, +13.8
Mn Y Mn Y Mn Mn Mn Y Y Y Y Mn, ×3, 12.06, +22.6
Y Mn Mn Mn Mn Y Y Mn Y Y Y Mn, ×3, 12.25, +21.6
Mn Y Y Y Mn Mn Y Mn Y Mn Y Mn, ×3, 12.20, +14.6
Mn Y Mn Mn Mn Y Y Y Y Mn Mn Y, ×3, 11.94, +21.1
Mn Mn Y Y Y Mn Y Mn Y Mn Y Mn, ×3, 12.21, +23.1
Mn Mn Mn Y Mn Y Y Y Mn Y Y Mn, ×3, 12.31, +16.3
Mn Y Mn Mn Mn Mn Y Y Mn Y Y Y, ×3, 12.11, +19.8
Y Mn Mn Y Mn Y Y Mn Y Y Mn Mn, ×3, 12.09, +10.2
Mn Y Y Mn Mn Y Y Mn Mn Y Y Mn, ×1, 12.72, +23.3

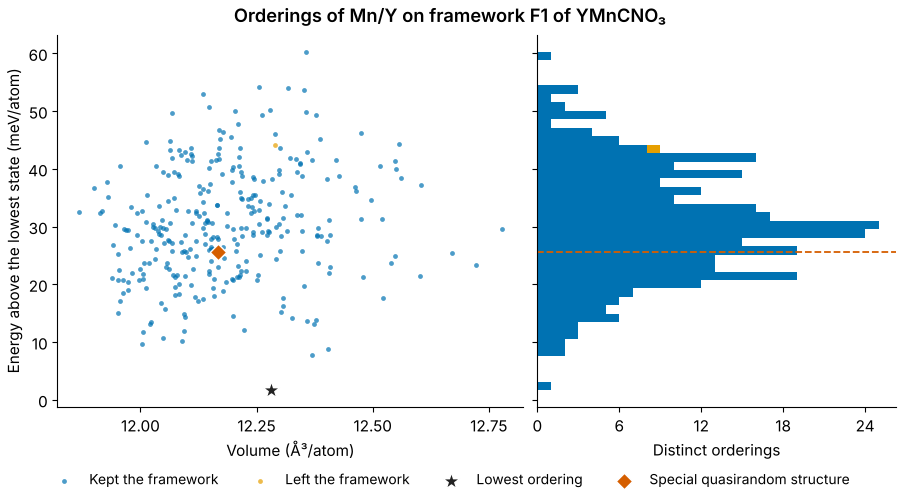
The 312 distinct orderings of Mn/Y in the 42-atom cell of framework F1 lie from +1.7 to +60.3 meV/atom once relaxed. The special quasirandom structure lies at +25.6. The mean over all arrangements is +30.5. In 1 the atoms left the framework.
